# Thermal conductivity of the lattice: PoGeO3, polymorph S7

The DFT runs are in VASP (r²SCAN+rVV10).

The nominal charges in PoGeO3 are Po +2, Ge +4 and O -2.

The potential here is PET-MAD (pet-mad-s v1.6.0), an open one that learned r²SCAN and covers these elements. It has no spin–orbit coupling, and no bar covers that. Po is given a mass of 208.98, and the heat and damage of radioactive decay are left out.

Phonons carry heat in two ways. Each mode travels as a particle until it is scattered, which gives κ = Σ c·v·v·τ/V from its heat capacity c, group velocity v and lifetime τ. Where branches lie closer together than their widths, heat also passes between them like a wave. That second part, the coherence, comes from the terms of the Green–Kubo formula that join two different branches at one wave vector, each weighted by a Lorentzian of their difference in frequency with the sum of their widths. It is negligible in simple crystals, but its share grows with temperature, and it can dominate in large or soft cells. Both need the modes' widths, and so the cubic part of the energy.

## Polymorph S7

The structure (20 atoms in the primitive cell) is at rest in the potential, and its harmonic constants come from a supercell of 340 atoms.

### How anharmonic it is

Six supercells were drawn at each temperature from the harmonic phonons' own distribution of displacements, with zero-point motion and without modes under 0.3 THz. The measure is the rms of the force that the harmonic constants miss, over the rms of the whole force. Perturbation theory is taken here to be rough where that passes 0.4.

| T (K) | All atoms | O | Ge | Po |
| --- | --- | --- | --- | --- |
| 100 | 0.199 | 0.188 | 0.212 | 0.228 |
| 300 | 0.231 | 0.215 | 0.235 | 0.297 |
| 600 | 0.331 | 0.313 | 0.336 | 0.393 |

### Third-order force constants

Each atom of the primitive cell was moved by ±0.03 Å along each axis, together with each atom within 5.25 Å of it, in a supercell of 120 atoms. That took 29,664 supercells. From the force F on a third atom, Φ = −[F(+,+) − F(+,−) − F(−,+) + F(−,−)]/(4h²), where h is the step. The constants were kept for the 17,288 ordered sets of three atoms, the first in the primitive cell, that all lie within that range of one another. They should not depend on the order of the three, and averaging over the orders changed them by 1.29%. They should also sum to zero over any one atom, since moving the whole crystal costs nothing. The cut-off breaks that rule slightly, and restoring it changed them by 2.01%.

### Widths

A mode decays into two others, or merges with one, at a rate given by the golden rule, and its width is that rate over 2π. The sum runs over a mesh of 350 wave vectors, of which 176 are distinct, with tetrahedra for the conservation of energy. Natural isotopes add a width that doesn't depend on temperature. Widths here are full widths in THz, and a lifetime is τ = 1/(2π × width). These are the optical modes at Γ. The rule fails for a mode that is wider than its frequency, and overstates the isotopes' width in a flat branch. No separate long-range electric term is added to the phonons, so the splitting of longitudinal from transverse optical modes is missing at Γ and rough near it.

| Mode | THz | Width at 100 K | 300 K | 600 K | From isotopes | Lifetime at 300 K (ps) |
| --- | --- | --- | --- | --- | --- | --- |
| 4 | 1.33 | 0.0384 | 0.1249 | 0.2526 | 0.0000 | 1.27 |
| 5 | 1.51 | 0.0348 | 0.1131 | 0.2287 | 0.0000 | 1.41 |
| 6 | 1.87 | 0.0113 | 0.0403 | 0.0835 | 0.0000 | 3.94 |
| 7 | 2.19 | 0.0086 | 0.0326 | 0.0685 | 0.0000 | 4.87 |
| 8 | 2.50 | 0.1197 | 0.3575 | 0.7152 | 0.0001 | 0.445 |
| 9 | 2.64 | 0.0144 | 0.0462 | 0.0940 | 0.0001 | 3.44 |
| 10 | 2.91 | 0.0119 | 0.0489 | 0.1057 | 0.0000 | 3.25 |
| 11 | 3.25 | 0.0314 | 0.0995 | 0.2028 | 0.0002 | 1.60 |
| 12 | 3.66 | 0.0293 | 0.1012 | 0.2096 | 0.0004 | 1.57 |
| 13 | 3.67 | 0.0301 | 0.1029 | 0.2129 | 0.0003 | 1.54 |
| 14 | 3.93 | 0.0251 | 0.0798 | 0.1633 | 0.0000 | 1.99 |
| 15 | 3.98 | 0.0397 | 0.1273 | 0.2611 | 0.0002 | 1.25 |
| 16 | 5.13 | 0.0144 | 0.0748 | 0.1675 | 0.0036 | 2.03 |
| 17 | 5.60 | 0.0172 | 0.0976 | 0.2237 | 0.0458 | 1.11 |
| 18 | 5.73 | 0.0236 | 0.1123 | 0.2514 | 0.0081 | 1.32 |
| 19 | 5.94 | 0.0177 | 0.1068 | 0.2410 | 0.0024 | 1.46 |
| 20 | 6.14 | 0.0351 | 0.1390 | 0.3001 | 0.0069 | 1.09 |
| 21 | 6.64 | 0.0151 | 0.0770 | 0.1739 | 0.0122 | 1.78 |
| 22 | 6.90 | 0.0148 | 0.0813 | 0.1816 | 0.0000 | 1.96 |
| 23 | 7.46 | 0.0175 | 0.0916 | 0.2027 | 0.0019 | 1.70 |
| 24 | 7.54 | 0.0200 | 0.0778 | 0.1669 | 0.0014 | 2.01 |
| 25 | 7.86 | 0.0491 | 0.1780 | 0.3761 | 0.0045 | 0.872 |
| 26 | 8.13 | 0.0304 | 0.1302 | 0.2825 | 0.0014 | 1.21 |
| 27 | 8.29 | 0.0197 | 0.0890 | 0.1961 | 0.0011 | 1.77 |
| 28 | 8.97 | 0.0464 | 0.1788 | 0.3804 | 0.0442 | 0.713 |
| 29 | 9.38 | 0.0466 | 0.2164 | 0.4724 | 0.0123 | 0.696 |
| 30 | 10.82 | 0.0712 | 0.2342 | 0.4872 | 0.0080 | 0.657 |
| 31 | 10.85 | 0.0635 | 0.2052 | 0.4244 | 0.0035 | 0.763 |
| 32 | 10.94 | 0.0581 | 0.1930 | 0.4030 | 0.0020 | 0.816 |
| 33 | 11.26 | 0.0893 | 0.3223 | 0.6791 | 0.0000 | 0.494 |
| 34 | 11.50 | 0.0751 | 0.2517 | 0.5231 | 0.0176 | 0.591 |
| 35 | 12.09 | 0.0782 | 0.2904 | 0.6208 | 0.0014 | 0.545 |
| 36 | 12.42 | 0.0740 | 0.2564 | 0.5383 | 0.0040 | 0.611 |
| 37 | 12.49 | 0.1199 | 0.3518 | 0.7210 | 0.0015 | 0.450 |
| 38 | 13.08 | 0.1320 | 0.3781 | 0.7679 | 0.0023 | 0.418 |
| 39 | 13.14 | 0.1634 | 0.4414 | 0.8825 | 0.0034 | 0.358 |
| 40 | 13.41 | 0.1433 | 0.3952 | 0.8030 | 0.0013 | 0.401 |
| 41 | 13.68 | 0.0860 | 0.2542 | 0.5199 | 0.0080 | 0.607 |
| 42 | 14.43 | 0.0924 | 0.2482 | 0.4999 | 0.0009 | 0.639 |
| 43 | 14.81 | 0.1447 | 0.3543 | 0.6966 | 0.0016 | 0.447 |
| 44 | 15.38 | 0.1168 | 0.3813 | 0.8056 | 0.0019 | 0.415 |
| 45 | 15.46 | 0.1016 | 0.3585 | 0.7678 | 0.0018 | 0.442 |
| 46 | 15.62 | 0.0917 | 0.2530 | 0.5137 | 0.0027 | 0.622 |
| 47 | 16.05 | 0.1665 | 0.3873 | 0.7564 | 0.0022 | 0.409 |
| 48 | 16.33 | 0.1207 | 0.2778 | 0.5387 | 0.0047 | 0.563 |
| 49 | 16.97 | 0.1384 | 0.3038 | 0.5828 | 0.0024 | 0.520 |
| 50 | 17.36 | 0.1413 | 0.2884 | 0.5442 | 0.0027 | 0.547 |
| 51 | 17.39 | 0.1230 | 0.2639 | 0.5053 | 0.0017 | 0.599 |
| 52 | 17.94 | 0.3362 | 0.6046 | 1.1119 | 0.0020 | 0.262 |
| 53 | 18.46 | 0.2259 | 0.4155 | 0.7671 | 0.0036 | 0.380 |
| 54 | 18.58 | 0.1732 | 0.3393 | 0.6362 | 0.0037 | 0.464 |
| 55 | 18.91 | 0.1699 | 0.3024 | 0.5526 | 0.0044 | 0.519 |
| 56 | 19.41 | 0.1651 | 0.2937 | 0.5361 | 0.0084 | 0.527 |
| 57 | 19.55 | 0.1461 | 0.2541 | 0.4614 | 0.0009 | 0.624 |
| 58 | 19.68 | 0.1620 | 0.2852 | 0.5192 | 0.0087 | 0.542 |
| 59 | 21.52 | 0.2017 | 0.3376 | 0.6036 | 0.0114 | 0.456 |
| 60 | 22.23 | 0.2019 | 0.3366 | 0.5995 | 0.0000 | 0.473 |

Over the whole mesh at 300 K, with the branches numbered by frequency and the means weighted by heat capacity:

| Branch | Mean THz | Heat capacity (kJ/(m³ K)) | Mean speed (km/s) | Mean width (THz) | Particle conductivity (mW/(m K)) |
| --- | --- | --- | --- | --- | --- |
| 1 | 1.23 | 48.4 | 0.861 | 0.0849 | 196.1 |
| 2 | 1.34 | 48.3 | 0.720 | 0.0724 | 82.6 |
| 3 | 1.61 | 48.2 | 0.854 | 0.0482 | 127.2 |
| 4 | 1.73 | 48.3 | 0.532 | 0.0535 | 22.5 |
| 5 | 2.07 | 48.2 | 0.957 | 0.0649 | 96.2 |
| 6 | 2.21 | 48.1 | 0.891 | 0.0618 | 59.7 |
| 7 | 2.43 | 48.0 | 0.504 | 0.0990 | 11.3 |
| 8 | 2.56 | 48.0 | 0.499 | 0.1346 | 9.3 |
| 9 | 2.79 | 47.8 | 0.689 | 0.1389 | 20.3 |
| 10 | 3.22 | 47.6 | 0.867 | 0.0834 | 41.5 |
| 11 | 3.50 | 47.4 | 0.769 | 0.0953 | 34.0 |
| 12 | 3.72 | 47.2 | 0.464 | 0.1190 | 7.2 |
| 13 | 3.95 | 47.1 | 0.947 | 0.0959 | 41.5 |
| 14 | 4.17 | 46.9 | 1.051 | 0.0906 | 45.4 |
| 15 | 4.57 | 46.5 | 1.435 | 0.0807 | 82.1 |
| 16 | 5.17 | 46.0 | 0.922 | 0.0902 | 26.6 |
| 17 | 5.66 | 45.5 | 0.445 | 0.1076 | 7.1 |
| 18 | 5.82 | 45.3 | 0.661 | 0.1040 | 13.0 |
| 19 | 6.10 | 45.0 | 0.607 | 0.1208 | 9.8 |
| 20 | 6.28 | 44.8 | 0.358 | 0.1566 | 3.4 |
| 21 | 6.54 | 44.4 | 0.419 | 0.1005 | 5.6 |
| 22 | 6.66 | 44.3 | 0.377 | 0.0947 | 4.3 |
| 23 | 7.24 | 43.6 | 0.922 | 0.1011 | 30.6 |
| 24 | 7.65 | 43.0 | 0.604 | 0.1049 | 14.1 |
| 25 | 7.89 | 42.7 | 0.450 | 0.1227 | 4.7 |
| 26 | 8.37 | 42.0 | 0.973 | 0.1177 | 27.7 |
| 27 | 8.69 | 41.5 | 0.902 | 0.1551 | 13.6 |
| 28 | 8.98 | 41.1 | 0.704 | 0.1770 | 8.6 |
| 29 | 9.43 | 40.4 | 0.484 | 0.1803 | 3.7 |
| 30 | 10.21 | 39.1 | 1.201 | 0.2188 | 21.3 |
| 31 | 10.65 | 38.4 | 0.488 | 0.2644 | 3.1 |
| 32 | 10.78 | 38.2 | 0.524 | 0.2395 | 3.6 |
| 33 | 11.44 | 37.1 | 0.463 | 0.2782 | 2.0 |
| 34 | 11.66 | 36.7 | 0.655 | 0.2977 | 3.4 |
| 35 | 12.11 | 35.9 | 0.798 | 0.3102 | 4.8 |
| 36 | 12.27 | 35.6 | 0.845 | 0.3227 | 5.2 |
| 37 | 12.66 | 34.9 | 0.702 | 0.3188 | 3.8 |
| 38 | 12.88 | 34.6 | 0.764 | 0.3280 | 4.2 |
| 39 | 13.15 | 34.1 | 0.748 | 0.3503 | 3.6 |
| 40 | 13.41 | 33.6 | 0.979 | 0.3452 | 5.8 |
| 41 | 13.86 | 32.8 | 1.268 | 0.3594 | 9.2 |
| 42 | 14.33 | 32.0 | 1.203 | 0.3481 | 9.8 |
| 43 | 14.93 | 30.9 | 0.896 | 0.3664 | 4.7 |
| 44 | 15.23 | 30.3 | 1.055 | 0.3544 | 6.5 |
| 45 | 15.63 | 29.6 | 1.394 | 0.3122 | 13.1 |
| 46 | 16.07 | 28.8 | 1.189 | 0.3276 | 8.1 |
| 47 | 16.36 | 28.3 | 1.135 | 0.3402 | 8.9 |
| 48 | 16.74 | 27.6 | 1.304 | 0.3457 | 10.8 |
| 49 | 17.15 | 26.9 | 1.110 | 0.3255 | 8.0 |
| 50 | 17.47 | 26.3 | 1.280 | 0.3268 | 8.8 |
| 51 | 17.75 | 25.9 | 1.098 | 0.3463 | 6.4 |
| 52 | 18.15 | 25.2 | 0.808 | 0.3739 | 2.9 |
| 53 | 18.43 | 24.7 | 1.001 | 0.3592 | 5.1 |
| 54 | 18.76 | 24.1 | 0.969 | 0.3733 | 4.2 |
| 55 | 18.99 | 23.7 | 0.920 | 0.3826 | 3.4 |
| 56 | 19.33 | 23.2 | 0.948 | 0.3640 | 3.9 |
| 57 | 19.81 | 22.4 | 0.493 | 0.3108 | 1.1 |
| 58 | 19.93 | 22.2 | 0.623 | 0.3549 | 1.6 |
| 59 | 21.65 | 19.5 | 0.485 | 0.3627 | 0.8 |
| 60 | 21.93 | 19.1 | 0.690 | 0.3760 | 1.5 |

The heat capacity comes to 2.25 MJ/(m³ K), and the last column to 1.23 W/(m K). The mean mode moves at 0.80 km/s and has a width of 0.20 THz, against a mean spacing between branches of 22.22/60 = 0.37 THz. Weighted by the particle conductivity, the median speed is 1.79 km/s, the median lifetime 2.6 ps and the median mean free path 4.2 nm.

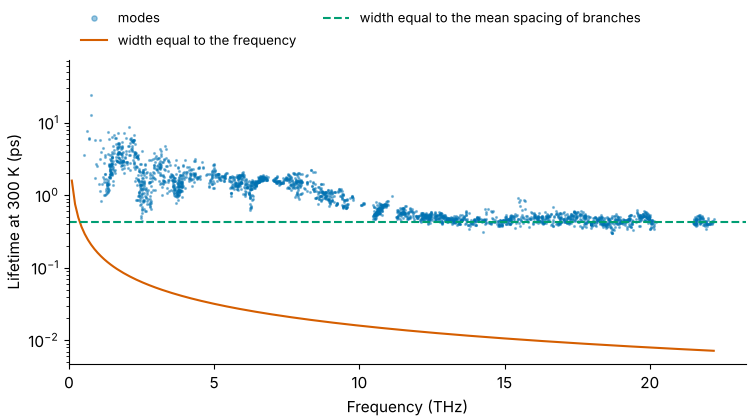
The lifetimes at 300 K of 2,500 modes of S7, picked at random from the mesh's distinct wave vectors. Modes below the dashed line overlap their neighbours, as do some above it where branches crowd. Below the solid line a mode would hardly oscillate, and none of those drawn lies there.

### The conductivity

Conductivities are in W/(m K). x, y and z are the Cartesian axes in which the conventional cell's unit vectors are a = (−0.242, 0.970, −0.008), b = (−0.069, −0.008, 0.998), c = (0.998, 0.012, 0.069).

| T (K) | xx | yy | zz | yz | xz | xy | Mean as particles | Mean between branches | Mean in total | Width ÷ frequency, capped at 100%, mean by heat capacity |
| --- | --- | --- | --- | --- | --- | --- | --- | --- | --- | --- |
| 50 | 5.147 | 7.913 | 4.029 | −0.349 | −0.434 | 0.339 | 5.674 | 0.022 | 5.696 | 0.5% |
| 100 | 4.161 | 3.980 | 1.779 | −0.122 | −0.041 | 0.241 | 3.225 | 0.081 | 3.307 | 0.9% |
| 150 | 3.308 | 2.804 | 1.175 | −0.068 | 0.022 | 0.160 | 2.280 | 0.149 | 2.429 | 1.3% |
| 200 | 2.754 | 2.270 | 0.917 | −0.046 | 0.037 | 0.112 | 1.768 | 0.213 | 1.981 | 1.7% |
| 300 | 2.148 | 1.771 | 0.707 | −0.026 | 0.043 | 0.064 | 1.229 | 0.313 | 1.542 | 2.5% |
| 400 | 1.827 | 1.519 | 0.625 | −0.018 | 0.041 | 0.043 | 0.944 | 0.379 | 1.323 | 3.3% |
| 500 | 1.626 | 1.361 | 0.584 | −0.013 | 0.039 | 0.033 | 0.766 | 0.425 | 1.190 | 4.1% |
| 600 | 1.489 | 1.252 | 0.562 | −0.011 | 0.037 | 0.027 | 0.644 | 0.457 | 1.101 | 4.9% |
| 750 | 1.350 | 1.139 | 0.545 | −0.008 | 0.034 | 0.021 | 0.519 | 0.493 | 1.011 | 6.1% |
| 900 | 1.255 | 1.063 | 0.539 | −0.006 | 0.031 | 0.018 | 0.434 | 0.518 | 0.952 | 7.3% |

At 300 K the principal values are 0.705, 1.76 and 2.16, and the terms between branches give 20% of the mean. From 300 to 600 K the mean goes as T to the power −0.49, where particles with a classical heat capacity would give −1. The value at 50 K hangs on few modes, and is the least sure.

With the heat capacity C, the mean conductivity gives the diffusivity κ/C, which sets how fast a change of temperature spreads, and the effusivity √(κC), which sets how much heat a surface takes up.

| T (K) | κ (W/(m K)) | C (MJ/(m³ K)) | Diffusivity (mm²/s) | Effusivity (W √s/(m² K)) |
| --- | --- | --- | --- | --- |
| 100 | 3.31 | 0.987 | 3.35 | 1810 |
| 300 | 1.54 | 2.25 | 0.686 | 1860 |
| 600 | 1.10 | 2.71 | 0.406 | 1730 |

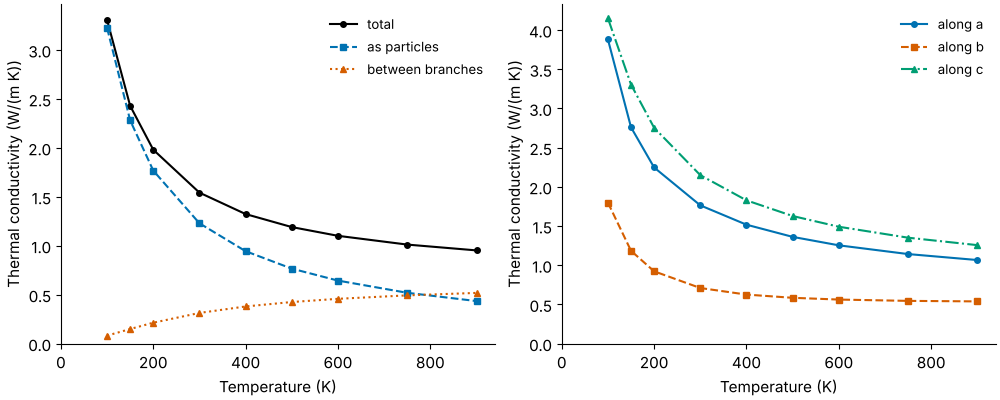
The lattice's thermal conductivity of S7, from the first run (on a mesh, with Lorentzian lines), as the mean over directions with its two parts (left), and in total along the conventional cell's axes (right).

### Which phonons carry it

| Frequency (THz) | Particle conductivity at 300 K (mW/(m K)) |
| --- | --- |
| 0.00 to 1.11 | 253.5 |
| 1.11 to 2.22 | 305.0 |
| 2.22 to 3.33 | 116.2 |
| 3.33 to 4.45 | 144.7 |
| 4.45 to 5.56 | 86.3 |
| 5.56 to 6.67 | 37.2 |
| 6.67 to 7.78 | 47.7 |
| 7.78 to 8.89 | 48.0 |
| 8.89 to 10.00 | 19.6 |
| 10.00 to 11.12 | 19.4 |
| 11.12 to 12.23 | 10.6 |
| 12.23 to 13.34 | 17.3 |
| 13.34 to 14.45 | 21.1 |
| 14.45 to 15.56 | 17.0 |
| 15.56 to 16.67 | 31.5 |
| 16.67 to 17.78 | 25.7 |
| 17.78 to 18.90 | 16.1 |
| 18.90 to 20.01 | 9.5 |
| 20.01 to 21.12 | 0.5 |
| 21.12 to 22.23 | 2.3 |

| Mean free path up to (nm) | Share of the particle conductivity |
| --- | --- |
| 0.24 | 0.4% |
| 0.48 | 3.6% |
| 0.96 | 13.9% |
| 1.9 | 27.9% |
| 3.9 | 46.7% |
| 7.7 | 65.3% |
| 15 | 77.6% |
| 31 | 82.5% |
| 62 | 91.4% |
| 124 | 95.0% |
| 247 | 95.0% |

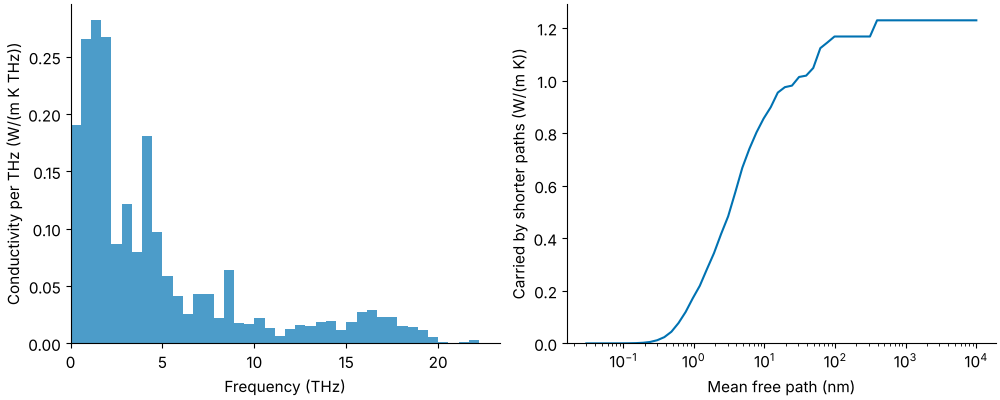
Which phonons of S7 carry the particle part of the conductivity at 300 K, by frequency (left) and accumulated over mean free path (right). Half of it comes from under 2.9 THz, and half from paths shorter than 4.2 nm.

Walls a distance L apart add a rate of about v/L to each mode. This is the mean conductivity with them, taking the terms between branches as unchanged, beside that of an isotopically pure crystal.

| T (K) | Large crystal | L = 10 nm | L = 30 nm | L = 100 nm | L = 1,000 nm | No isotopes |
| --- | --- | --- | --- | --- | --- | --- |
| 100 | 3.31 | 1.07 | 1.67 | 2.29 | 3.02 | 3.44 |
| 300 | 1.54 | 1.07 | 1.25 | 1.39 | 1.51 | 1.56 |
| 600 | 1.10 | 0.933 | 1.00 | 1.05 | 1.09 | 1.10 |

### Convergence

At 300 K, as means over directions in W/(m K):

| Run | Wave vectors | Range of the constants (Å) | As particles | Between branches | Total |
| --- | --- | --- | --- | --- | --- |
| Main | 350 | 5.25 | 1.229 | 0.313 | 1.542 |
| Coarser mesh | 140 | 5.25 | 1.323 | 0.283 | 1.607 |
| Coarser mesh and shorter range | 140 | 4.24 | 2.802 | 0.250 | 3.052 |

The bar below also uses the test against r²SCAN+rVV10 that was made for the thermal expansion, in which the potential's harmonic forces were 0.97 times DFT's, and its anharmonic ones 0.94 times.

The runs' differences give an error bar on the mean at 300 K. Where the finer mesh gives more, what a mesh misses is taken to go as its spacing. The particle part goes as the harmonic constants to the power 3.5, over the square of the cubic ones, and the coherence roughly as the root of the harmonic ones. Scaling each set to match DFT's forces gives the last two rows.

| Source | Arithmetic | Change (W/(m K)) |
| --- | --- | --- |
| Mesh | 1.607 − 1.542 | 0.065 |
| Range of the constants | 3.052 − 1.607 | 1.445 |
| The potential against DFT, in the particle part | 1.229 × (0.94²/0.97^3.5 − 1) | −0.021 |
| The potential against DFT, in the coherence | 0.313 × (1/√0.97 − 1) | 0.005 |

The root of the sum of their squares is 1.447 W/(m K).

A finite mesh misses the longest sound waves, and relaxation times treat collisions that keep the crystal momentum as if they resisted the flow. Both tend to make the value too low, and leaving out four-phonon scattering and defects makes it too high.

## The polymorph's values

At 300 K the mean is 1.5 ± 1.4 W/(m K). That bar is the mean's alone, and covers the mesh and the range of the third-order constants, and the potential's difference from DFT. It doesn't cover the harmonic supercell's size, four-phonon scattering, the shift of frequencies with temperature or defects, which may matter more.

At 300 K S7 conducts 1.76, 0.709 and 2.15 W/(m K) along its conventional axes a, b and c. Half of its particle part comes from mean free paths under 4.2 nm, and grains of 30 nm would bring the mean down to 1.25 W/(m K).

A screw axis or glide plane pairs bands on the zone's faces. Where the mesh has points there, their heat can be counted as coherence, so that share may be too high and the particle part too low. The total is hardly affected, but the figures for grains and free paths rest on the particle part. In S7 a shorter range for the third-order constants changes the value by 90%, so it isn't converged in that range. As relaxed in the potential, S7 has only the symmetry P1 within the tolerance used, so tensors' entries that DFT's Cc forbids, and small differences between its equal sites, shouldn't be trusted. This potential isn't exactly invariant under rotation, so that need not be a real distortion. No separate long-range electric term is added to the phonons, so the splitting of longitudinal from transverse optical modes is missing at Γ and rough near it. The values are for a perfect crystal, and assume that the phase survives at each temperature.


